# Growing a film: the amorphous limit and substrates: ErAs3O9, polymorph S2

The nominal charges in ErAs3O9 are Er +3, As +5 and O -2.

Five copies of S1, of 104 atoms each, were melted in the learned potential at 3200 K, which is superheated and no melting point, and held there for 8 ps. Each liquid was relaxed as it stood, and also cooled from 2400 to 640 K at 55 K/ps and then relaxed.

To melt it, the crystal was expanded and heated in steps. The slowest element's mean square displacement in each step, as the median of the five, and then in each held liquid over its second half:
```
1200 K  0.69 Å²
1600 K  0.51 Å²
2000 K  1.19 Å²
2500 K  2.07 Å²
3200 K  4.79 Å²
in the liquids: 6.3 8.7 7.4 13.0 10.2 Å²
```

Energies in meV/atom at 0 K. Strongest Bragg peak (S1 has 0.81; above 0.5 not counted as a glass). Share of the nominal anions bonded to another one.
```
melt  quench   E - E(S1)  V/V(S1)  Bragg peak  paired anions
   1  at once     +203.2     1.28        0.12           0.08
   2  at once     +202.9     1.26        0.11           0.06
   3  at once     +164.2     1.26        0.16           0.06
   4  at once     +202.0     1.30        0.14           0.08
   5  at once     +330.0     1.34        0.14           0.18
   1  cooled      +162.4     1.33        0.18           0.08
   2  cooled      +157.5     1.34        0.13           0.08
   3  cooled      +139.6     1.36        0.14           0.06
   4  cooled      +126.9     1.27        0.13           0.06
   5  cooled      +230.4     1.36        0.13           0.17
at once: 5 glasses, lowest +164.2, mean +220.5, standard deviation 63.5
cooled: 5 glasses, lowest +126.9, mean +163.4, standard deviation 40.1
```

The samples are small and were cooled in picoseconds, so a real amorphous film would lie lower, and the limit is an upper bound. The standard deviation is between melts, and leaves out the error of the potential. Only lattices were compared, with nothing calculated of the interface or of reactions at it. Matches in large cells often arise by chance. The glasses have more bonds between anions than the crystal, so they aren't quite the same compound in another arrangement.

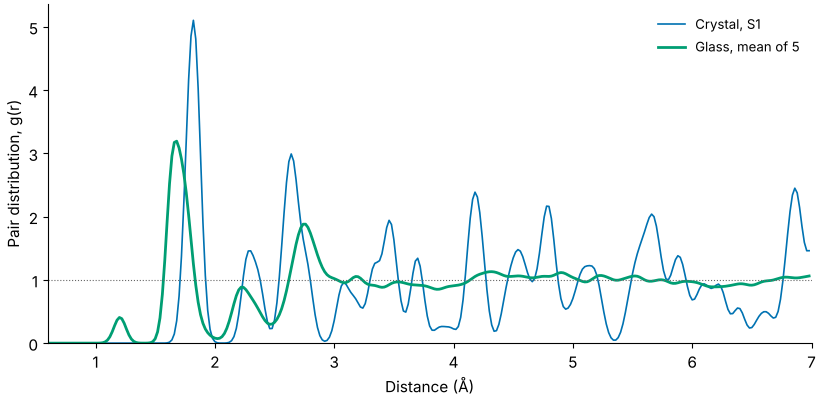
The pair distribution of all atoms in S1 and in the cooled glasses, broadened by 0.05 Å.

Each close polymorph's matches follow. Planes are indexed in the conventional cell on the first line, and a positive strain stretches the film.

```
S2: P-3m1, a b c 8.354 8.354 4.871, angles 90.0 90.0 120.0, from DFT
substrate  face        film plane  cells, film:substrate  area (Å²)  film's strains (%)
Pt         (1 1 1)     (1 0 0)                       1:6       40.1  -0.24 -1.22
Al2O3      (0 0 0 1)   (1 0 0)                       1:2       39.1  -1.52 -2.49
InP        (1 1 1)     (0 0 1)                       1:4       60.0  -0.34 -0.34
AlN        (0 0 0 1)   (0 0 1)                       1:7       58.3  -1.77 -1.77
SiC        (0 0 0 1)   (0 0 1)                       1:7       57.3  -2.64 -2.64
ZnO        (0 0 0 1)   (0 0 1)                       1:7       63.3  +2.33 +2.33
substrates that match: 11 of 29, the first 6 shown
```

```
S1: R-3m, a b c 8.357 8.357 14.693, angles 90.0 90.0 120.0, from DFT
substrate  face        film plane  cells, film:substrate  area (Å²)  film's strains (%)
Pt         (1 1 1)     (0 0 1)                       1:9       60.1  -0.27 -0.27
InP        (1 1 1)     (0 0 1)                       1:4       60.0  -0.38 -0.38
Al2O3      (0 0 0 1)   (0 0 1)                       1:3       58.6  -1.56 -1.56
AlN        (0 0 0 1)   (0 0 1)                       1:7       58.3  -1.81 -1.81
SiC        (0 0 0 1)   (0 0 1)                       1:7       57.3  -2.68 -2.68
ZnO        (0 0 0 1)   (0 0 1)                       1:7       63.3  +2.29 +2.29
substrates that match: 7 of 29, the first 6 shown
```

```
S3: R-3m, a b c 8.355 8.355 29.290, angles 90.0 90.0 120.0, from DFT
substrate  face        film plane  cells, film:substrate  area (Å²)  film's strains (%)
Pt         (1 1 1)     (0 0 1)                       1:9       60.1  -0.25 -0.25
InP        (1 1 1)     (0 0 1)                       1:4       60.0  -0.36 -0.36
Al2O3      (0 0 0 1)   (0 0 1)                       1:3       58.6  -1.54 -1.54
AlN        (0 0 0 1)   (0 0 1)                       1:7       58.3  -1.79 -1.79
SiC        (0 0 0 1)   (0 0 1)                       1:7       57.3  -2.66 -2.66
ZnO        (0 0 0 1)   (0 0 1)                       1:7       63.3  +2.31 +2.31
substrates that match: 7 of 29, the first 6 shown
```

```
S6: P-3m1, a b c 8.357 8.357 9.715, angles 90.0 90.0 120.0, from DFT
substrate  face        film plane  cells, film:substrate  area (Å²)  film's strains (%)
Pt         (1 1 1)     (0 0 1)                       1:9       60.1  -0.28 -0.28
InP        (1 1 1)     (0 0 1)                       1:4       60.0  -0.39 -0.39
Al2O3      (0 0 0 1)   (0 0 1)                       1:3       58.6  -1.57 -1.57
AlN        (0 0 0 1)   (0 0 1)                       1:7       58.3  -1.82 -1.82
SiC        (0 0 0 1)   (0 0 1)                       1:7       57.3  -2.69 -2.69
ZnO        (0 0 0 1)   (0 0 1)                       1:7       63.3  +2.28 +2.28
substrates that match: 8 of 29, the first 6 shown
```

```
S7: R-3m, a b c 8.357 8.357 29.138, angles 90.0 90.0 120.0, from DFT
substrate  face        film plane  cells, film:substrate  area (Å²)  film's strains (%)
Pt         (1 1 1)     (0 0 1)                       1:9       60.1  -0.27 -0.27
InP        (1 1 1)     (0 0 1)                       1:4       60.0  -0.38 -0.38
Al2O3      (0 0 0 1)   (0 0 1)                       1:3       58.6  -1.56 -1.56
AlN        (0 0 0 1)   (0 0 1)                       1:7       58.3  -1.81 -1.81
SiC        (0 0 0 1)   (0 0 1)                       1:7       57.3  -2.68 -2.68
ZnO        (0 0 0 1)   (0 0 1)                       1:7       63.3  +2.29 +2.29
substrates that match: 7 of 29, the first 6 shown
```

```
S4: P-3m1, a b c 8.351 8.351 9.737, angles 90.0 90.0 120.0, from DFT
substrate  face        film plane  cells, film:substrate  area (Å²)  film's strains (%)
Pt         (1 1 1)     (0 0 1)                       1:9       60.1  -0.20 -0.20
InP        (1 1 1)     (0 0 1)                       1:4       60.0  -0.31 -0.31
Al2O3      (0 0 0 1)   (0 0 1)                       1:3       58.6  -1.49 -1.49
AlN        (0 0 0 1)   (0 0 1)                       1:7       58.3  -1.74 -1.74
SiC        (0 0 0 1)   (0 0 1)                       1:7       57.3  -2.61 -2.61
ZnO        (0 0 0 1)   (0 0 1)                       1:7       63.3  +2.36 +2.36
substrates that match: 8 of 29, the first 6 shown
```

```
S5: R-3m, a b c 8.350 8.350 29.123, angles 90.0 90.0 120.0, from DFT
substrate  face        film plane  cells, film:substrate  area (Å²)  film's strains (%)
Pt         (1 1 1)     (0 0 1)                       1:9       60.1  -0.19 -0.19
InP        (1 1 1)     (0 0 1)                       1:4       60.0  -0.30 -0.30
Al2O3      (0 0 0 1)   (0 0 1)                       1:3       58.6  -1.48 -1.48
AlN        (0 0 0 1)   (0 0 1)                       1:7       58.3  -1.73 -1.73
SiC        (0 0 0 1)   (0 0 1)                       1:7       57.3  -2.60 -2.60
ZnO        (0 0 0 1)   (0 0 1)                       1:7       63.3  +2.37 +2.37
substrates that match: 7 of 29, the first 6 shown
```

```
S8: R-3m, a b c 8.344 8.344 14.524, angles 90.0 90.0 120.0, from DFT
substrate  face        film plane  cells, film:substrate  area (Å²)  film's strains (%)
Pt         (1 1 1)     (0 0 1)                       1:9       60.1  -0.12 -0.12
InP        (1 1 1)     (0 0 1)                       1:4       60.0  -0.22 -0.22
Al2O3      (0 0 0 1)   (0 0 1)                       1:3       58.6  -1.41 -1.41
AlN        (0 0 0 1)   (0 0 1)                       1:7       58.3  -1.65 -1.65
SiC        (0 0 0 1)   (0 0 1)                       1:7       57.3  -2.53 -2.53
ZnO        (0 0 0 1)   (0 0 1)                       1:7       63.3  +2.45 +2.45
substrates that match: 12 of 29, the first 6 shown
```

```
S13: P-1, a b c 7.127 9.927 10.954, angles 91.2 90.3 90.1, from DFT
substrate  face        film plane  cells, film:substrate  area (Å²)  film's strains (%)
InP        (1 1 0)     (0 0 1)                       1:3       73.5  +2.72 +1.16
Ge         (1 1 0)     (0 0 1)                       1:3       67.8  -1.34 -2.83
GaAs       (1 1 0)     (0 0 1)                       1:3       67.7  -1.42 -2.91
ZnO        (0 0 0 1)   (1 0 0)                      1:12      108.5  +2.41 -2.56
substrates that match: 4 of 29
```

```
S12: Pna2_1, a b c 11.313 7.142 9.946, angles 90.0 90.0 90.0, from DFT
substrate  face        film plane  cells, film:substrate  area (Å²)  film's strains (%)
InP        (1 1 0)     (1 0 0)                       1:3       73.5  +2.52 +0.94
KTaO3      (1 1 1)     (0 1 0)                       1:4      109.9  -0.44 -1.93
ZnO        (0 0 0 1)   (0 1 0)                      1:12      108.5  -1.07 -2.54
MgAl2O4    (1 1 1)     (0 1 0)                       1:4      112.6  +0.81 -0.69
MgO        (1 1 0)     (1 0 1)                       1:9      111.5  +2.12 +1.53
Au         (1 1 1)     (0 1 0)                      1:16      116.6  +2.59 +1.05
substrates that match: 6 of 29
```

```
S15: P1, a b c 7.146 9.964 11.104, angles 88.9 89.2 88.8, from DFT
substrate  face        film plane  cells, film:substrate  area (Å²)  film's strains (%)
InP        (1 1 0)     (0 0 1)                       1:3       73.5  +2.93 +0.32
KTaO3      (1 1 1)     (1 0 0)                       1:4      109.9  +1.71 -2.35
ZnO        (0 0 0 1)   (1 0 0)                      1:12      108.5  +1.07 -2.97
MgAl2O4    (1 1 1)     (1 0 0)                       1:4      112.6  +2.99 -1.12
substrates that match: 4 of 29
```

Those substrates' conventional cells, in Å, as relaxed in r²SCAN+rVV10:
```
Pt       Fm-3m     3.929 3.929 3.929
Al2O3    R-3c      4.750 4.750 12.962
InP      F-43m     5.887 5.887 5.887
AlN      P6_3mc    3.101 3.101 4.969
SiC      P6_3mc    3.074 3.074 10.063
ZnO      P6_3mc    3.231 3.231 5.201
Ge       Fd-3m     5.654 5.654 5.654
GaAs     F-43m     5.649 5.649 5.649
KTaO3    Pm-3m     3.982 3.982 3.982
MgAl2O4  Fd-3m     8.064 8.064 8.064
MgO      Fm-3m     4.187 4.187 4.187
Au       Fm-3m     4.103 4.103 4.103
```
